# Biaxial stretch: PoPtO3, polymorph S1

The nominal charges in PoPtO3 are Po +2, Pt +4 and O -2.

## Biaxial stretch of PoPtO3, polymorph S1

The elastic constants hold for small strains. These calculations go further, to see what it would cost to hold the crystal to a larger substrate. They also follow its gap.

### The set-up

The settings and the unstrained structure are those of the elastic constants: VASP with plane waves up to 600 eV and r²SCAN+rVV10, in a cell of 20 atoms with a 6×4×3 k-mesh. There is no spin polarisation or spin–orbit coupling. Normal stresses first have the finite basis's offset taken off, which the strained cells put at 0.440 GPa, with tension positive, times the unstrained volume over the cell's own. The unstrained cell keeps a stress of 0.028 0.011 0.022 0.000 0.000 0.000 GPa, with tension positive and in the order xx, yy, zz, yz, xz, xy. All pressures, stresses and energies here are counted from the unstrained cell's. A gap is the least over the k-mesh and the two k-points at which an earlier k-mesh had its band edges, so an edge that moved elsewhere, or to another k-point that was equivalent before the strain, would be missed. The k-points are in the calculated cell's reciprocal vectors. A relaxation starts from a guess in the open learned potential PET-MAD, as far as that stays near the start, and DFT takes it to forces under 10 meV/Å, or 20 after eight points. One that doesn't get there may end by repeating its best geometry. For each point the listings have VASP's last cycle, its energy in eV and its stress, and then the largest force. The stress is in kbar, in the order xx, yy, zz, xy, yz, zx, and is positive in compression, so a tenth of the mean of the first three is a pressure in GPa. The unstrained cell's last point was:

```
DAV:   5    -0.525782590768E+03    0.15811E-07   -0.32390E-08  3456   0.177E-03
   1 F= -.52578259E+03 E0= -.52578259E+03  d E =-.122439E-67
  in kB      -4.67446    -4.51042    -4.61167     0.00000    -0.00000     0.00000
```

The levels, in eV, are:

```
on the mesh  k = 0.0000 0.0000 0.0000  highest filled 5.1566  lowest empty 6.5329
on the mesh  k = 0.1667 0.0000 0.3333  highest filled 4.6711  lowest empty 6.4760
at an edge   k = 0.0000 0.0000 0.0000  highest filled 5.1565  lowest empty 6.5329
at an edge   k = 0.2500 0.0000 -0.5000  highest filled 4.6076  lowest empty 6.4715
```

The gap is 6.4715 − 5.1566 = 1.3149 eV.

### As a strained film

The (1 0 0) planes are the lattice's most widely spaced, with the normal (1.00, 0.00, 0.00), and are the one orientation tried for a film. That plane is stretched equally in all directions, as a substrate would hold it, with a positive misfit for a stretch, while the atoms, the thickness and the tilt of the cell's third axis relax. The cell is bulk crystal, with no surface or interface.

At a misfit of +1.5% the points were:

```
point 1
DAV:   8    -0.525727935734E+03    0.69098E-06   -0.79430E-06  7448   0.198E-02
   1 F= -.52572794E+03 E0= -.52572794E+03  d E =-.126199-103
  in kB      -4.01100   -32.23169   -15.96732     0.00000     0.00000     0.00000
  largest force 30.9 meV/Å
point 2
DAV:  10    -0.525728522730E+03   -0.46936E-06   -0.69329E-07  3504   0.103E-02
   1 F= -.52572852E+03 E0= -.52572852E+03  d E =-.199944E-83
  in kB      -4.94632   -32.01074   -16.77816     0.00000     0.00000    -0.00000
  largest force 5.7 meV/Å
```

The last point's cell, positions and forces are:

```
  volume of cell :      292.30
      direct lattice vectors                 reciprocal lattice vectors
     0.000000000  0.000000000  4.661299500     0.000000000 -0.000000000  0.214532450
     0.000000000  6.424892800  0.000000000     0.000000000  0.155644620 -0.000000000
    -9.760128524  0.000000000  0.000000000    -0.102457667  0.000000000  0.000000000

 POSITION                                       TOTAL-FORCE (eV/Angst)
 -----------------------------------------------------------------------------------
     -5.85341      0.00000      1.64037        -0.004984      0.000000     -0.002690
     -0.97334      0.00000      0.69028        -0.004984      0.000000      0.002690
     -3.90623      3.21245      3.02093         0.004984      0.000000      0.002690
     -8.78630      3.21245      3.97102         0.004984      0.000000     -0.002690
     -6.46717      4.77188      3.55215        -0.002165     -0.002911      0.002723
     -1.58710      1.65301      3.43980        -0.002165      0.002911     -0.002723
     -3.29247      1.55944      1.10915         0.002165     -0.002911     -0.002723
     -8.17254      4.86546      1.22150         0.002165      0.002911      0.002723
     -3.29247      4.86546      1.10915         0.002165      0.002911     -0.002723
     -8.17254      1.55944      1.22150         0.002165     -0.002911      0.002723
     -6.46717      1.65301      3.55215        -0.002165      0.002911      0.002723
     -1.58710      4.77188      3.43980        -0.002165     -0.002911     -0.002723
     -9.75988      4.81867      0.00000        -0.000000      0.000000      0.000000
     -4.87982      1.60622      2.33065        -0.000000      0.000000      0.000000
     -9.75988      1.60622      0.00000        -0.000000      0.000000      0.000000
     -4.87982      4.81867      2.33065        -0.000000      0.000000      0.000000
     -2.89339      0.00000      4.33417         0.000052      0.000000      0.003343
     -6.86625      3.21245      0.32713        -0.000052      0.000000     -0.003343
     -7.77345      0.00000      2.65777         0.000052      0.000000     -0.003343
     -1.98619      3.21245      2.00352        -0.000052      0.000000      0.003343
 -----------------------------------------------------------------------------------
    total drift:                                0.000002      0.000000     -0.000000
```

The levels, in eV, are:

```
on the mesh  k = 0.0000 0.0000 0.0000  highest filled 4.9621  lowest empty 6.2786
on the mesh  k = 0.1667 0.0000 0.3333  highest filled 4.5137  lowest empty 6.2325
at an edge   k = 0.0000 0.0000 0.0000  highest filled 4.9621  lowest empty 6.2785
at an edge   k = 0.2500 0.0000 -0.5000  highest filled 4.4211  lowest empty 6.2515
```

The gap is 6.2325 − 4.9621 = 1.2704 eV.

At a misfit of +3.0% the points were:

```
point 1
DAV:  10    -0.525567985489E+03   -0.37936E-06   -0.69106E-07  4104   0.100E-02
   1 F= -.52556799E+03 E0= -.52556799E+03  d E =-.796441E-99
  in kB      -2.02658   -57.43447   -27.61489     0.00000     0.00000    -0.00000
  largest force 51.8 meV/Å
point 2
DAV:  11    -0.525570343375E+03   -0.17825E-06   -0.62651E-07  3536   0.104E-02
   1 F= -.52557034E+03 E0= -.52557034E+03  d E =-.349167E-62
  in kB      -4.87846   -57.25584   -29.11825     0.00000     0.00000    -0.00000
  largest force 11.5 meV/Å
point 3
DAV:   8    -0.525570461494E+03   -0.10932E-06   -0.88632E-07  3536   0.132E-02
   1 F= -.52557046E+03 E0= -.52557046E+03  d E =-.283286E-60
  in kB      -4.43679   -56.84951   -28.67045     0.00000     0.00000     0.00000
  largest force 4.0 meV/Å
```

The last point's cell, positions and forces are:

```
  volume of cell :      297.24
      direct lattice vectors                 reciprocal lattice vectors
     0.000000000  0.000000000  4.730185700     0.000000000 -0.000000000  0.211408191
     0.000000000  6.519841900  0.000000000     0.000000000  0.153377952 -0.000000000
    -9.638239189  0.000000000  0.000000000    -0.103753391  0.000000000  0.000000000

 POSITION                                       TOTAL-FORCE (eV/Angst)
 -----------------------------------------------------------------------------------
     -5.76189      0.00000      1.68809        -0.000238      0.000000     -0.002107
     -0.94277      0.00000      0.67700        -0.000238      0.000000      0.002107
     -3.87587      3.25992      3.04210         0.000238      0.000000      0.002107
     -8.69499      3.25992      4.05318         0.000238      0.000000     -0.002107
     -6.39947      4.85023      3.59719        -0.003651      0.000778      0.001441
     -1.58035      1.66962      3.49809        -0.003651     -0.000778     -0.001441
     -3.23829      1.59030      1.13300         0.003651      0.000778     -0.001441
     -8.05741      4.92954      1.23209         0.003651     -0.000778      0.001441
     -3.23829      4.92954      1.13300         0.003651     -0.000778     -0.001441
     -8.05741      1.59030      1.23209         0.003651      0.000778      0.001441
     -6.39947      1.66962      3.59719        -0.003651     -0.000778      0.001441
     -1.58035      4.85023      3.49809        -0.003651      0.000778     -0.001441
     -9.63800      4.88988      0.00000         0.000000     -0.000000      0.000000
     -4.81888      1.62996      2.36509         0.000000     -0.000000     -0.000000
     -9.63800      1.62996      0.00000         0.000000     -0.000000      0.000000
     -4.81888      4.88988      2.36509         0.000000     -0.000000     -0.000000
     -2.87421      0.00000      4.44435         0.001400      0.000000     -0.001969
     -6.76355      3.25992      0.28583        -0.001400      0.000000      0.001969
     -7.69333      0.00000      2.65093         0.001400      0.000000      0.001969
     -1.94443      3.25992      2.07926        -0.001400      0.000000     -0.001969
 -----------------------------------------------------------------------------------
    total drift:                                0.000003      0.000000      0.000000
```

The levels, in eV, are:

```
on the mesh  k = 0.0000 0.0000 0.0000  highest filled 4.7421  lowest empty 5.9383
at an edge   k = 0.0000 0.0000 0.0000  highest filled 4.7421  lowest empty 5.9383
at an edge   k = 0.2500 0.0000 -0.5000  highest filled 4.2677  lowest empty 6.0334
```

The gap is 5.9383 − 4.7421 = 1.1962 eV.

The stress that the unstrained cell keeps does work on any strain, which would favour one sign. So the strain energy is the energy less V₀ σ₀:ε, where ε is the whole strain of the relaxed cell. Together, the points are:

| misfit (%) | energy (meV/atom) | strain energy (meV/atom) | from the elastic tensor (meV/atom) | mean tension in the plane (GPa) | strain along the normal (%) | space group | gap (eV) |
| --- | --- | --- | --- | --- | --- | --- | --- |
| 0.0 | 0.00 | 0.00 | 0.00 | 0.000 | 0.00 | Pnma | 1.315 |
| 1.5 | 2.70 | 2.69 | 2.71 | 1.991 | -1.33 | Pnma | 1.270 |
| 3.0 | 10.61 | 10.58 | 10.85 | 3.834 | -2.56 | Pnma | 1.196 |

The elastic tensor gives this plane a biaxial modulus M of 134.4 GPa, an energy of M e² per volume, and a strain along the normal of -0.91 e. The strain energies depart from that as the response stops being linear.

A strain can split a band edge or change which band it is, so the gap's slope is given for each side that is shown, from the unstrained point and the nearest other. For each 1% by which the misfit rises it is -30 ± 10 meV when stretched. The error bar is the change when the further point is used instead.

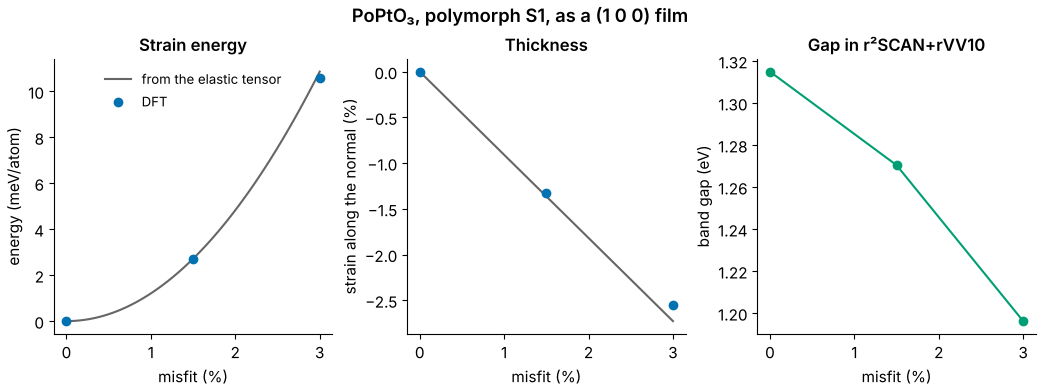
The strain energy of polymorph S1 when its (1 0 0) plane is stretched equally in all directions (left), and its strain along the normal (middle) and its gap in DFT (right). The grey lines are what the elastic tensor predicts.

### How far to trust it

The error bars are those of the fits, and leave out the functional's error and the effect of temperature. These runs follow this polymorph alone, in its own cell and symmetry, so they would miss most transitions. These gaps are those of r²SCAN+rVV10, which are usually too small, so their changes mean more than their sizes.
